# Isotope shifts of the vibrations: K2Na5Li19Cu4Ag2Cl32, polymorph F2

The nominal charges in K2Na5Li19Cu4Ag2Cl32 are K +1, Na +1, Li +1, Cu +1, Ag +1 and Cl -1.

## Ordering F2-210 (P1)

It stands for 75% of the polymorph at 300 K. Its modes are its own, so what follows isn't averaged with other orderings.

The modes are from r²SCAN+rVV10, in our DFT code.

Changing an isotope changes the masses and leaves the force constants alone, so the shifts show which atoms each line belongs to. The dynamical matrix was built again from the force constants that were calculated for the vibrations at Γ, with each of the elements below in turn given another mass, and modes were paired by the overlap of their eigenvectors. A star marks a pair whose squared overlap is under 0.7, where the new mass mixes neighbouring modes and the shift means little. The masses are physical constants.

| Element | Usual mass (amu) | Substituted mass (amu) |
| --- | --- | --- |
| Cu | 63.546 | 64.928 |
| Li | 6.940 | 6.015 |
| Ag | 107.868 | 108.905 |
| K | 39.098 | 40.962 |
| Cl | 35.450 | 36.966 |

| cm⁻¹ | Symmetry | Cu's share (%), and shift with ⁶⁵Cu (cm⁻¹) | Li's share (%), and shift with ⁶Li (cm⁻¹) | Ag's share (%), and shift with ¹⁰⁹Ag (cm⁻¹) | K's share (%), and shift with ⁴¹K (cm⁻¹) | Cl's share (%), and shift with ³⁷Cl (cm⁻¹) |
| --- | --- | --- | --- | --- | --- | --- |
| 34.0 | A | 47, -0.18 | 2, 0.05 | 27, -0.04 | 1, -0.01 | 21, -0.15 |
| 37.2 | A | 18, -0.07 | 2, 0.04 | 63, -0.11 | 1, -0.01 | 14, -0.12 |
| 39.1 | A | 32, -0.13 | 1, 0.02 | 53, -0.10 | 1, -0.01 | 11, -0.10 |
| 42.0 | A | 20, -0.09 | 1, 0.04 | 66, -0.13 | 1, -0.01 | 11, -0.10 |
| 43.8 | A | 55, -0.27 | 3, 0.08 | 16, -0.03 | 2, -0.02 | 22, -0.22 |
| 45.2 | A | 50, -0.23 | 3, 0.08 | 11, -0.02 | 1, -0.01 | 35, -0.32 |
| 46.1 | A | 32, -0.17 | 2, 0.05 | 17, -0.04 | 14, -0.15 | 34, -0.33 |
| 48.1 | A | 49, -0.25 | 3, 0.09 | 8, -0.02 | 3, -0.04 | 34, -0.34 |
| 49.9 | A | 51, -0.28 | 2, 0.06 | 28, -0.07 | 1, -0.01 | 17, -0.17 |
| 52.8 | A | 33, -0.18 | 1, 0.04 | 27, -0.07 | 4, -0.05 | 34, -0.38 |
| 55.8 | A | 44, -0.27 | 2, 0.09 | 9, -0.03 | 9, -0.12 | 33, -0.40 |
| 56.2 | A | 35, -0.21 | 2, 0.07 | 16, -0.04 | 10, -0.13 | 35, -0.41 |
| 59.5 | A | 11, -0.08 | 3, 0.11 | 31, -0.09 | 7, -0.10 | 44, -0.55 |
| 60.5 | A | 56, -0.37 | 2, 0.09 | 7, -0.02 | 2, -0.03 | 29, -0.37 |
| 61.4 | A | 43, -0.28 | 2, 0.07 | 18, -0.05 | 6, -0.09 | 29, -0.39 |
| 63.8 | A | 35, -0.24 | 2, 0.10 | 21, -0.06 | 2, -0.03 | 35, -0.48 |
| 64.9 | A | 38, -0.26 | 3, 0.15 | 6, -0.02 | 6, -0.10 | 40, -0.53 |
| 67.8 | A | 19, -0.14 | 3, 0.14 | 24, -0.08 | 4, -0.06 | 45, -0.64 |
| 68.8 | A | 51, -0.38 | 4, 0.20 | 3, -0.01 | 5, -0.08 | 32, -0.47 |
| 71.1 | A | 28, -0.21 | 2, 0.10 | 7, -0.02 | 4, -0.07 | 55, -0.81 |
| 73.9 | A | 9, -0.08 | 5, 0.22 | 8, -0.03 | 12, -0.21 | 58, -0.90 |
| 74.3 | A | 25, -0.19 | 3, 0.15 | 6, -0.02 | 2, -0.04 | 47, -0.75 |
| 78.2 | A | 12, -0.10 | 5, 0.23 | 1, 0.00 | 1, -0.03 | 73, -1.18 |
| 80.0 | A | 17, -0.14 | 5, 0.24 | 1, 0.00 | 2, -0.04 | 65, -1.10 |
| 81.5 | A | 18, -0.15 | 6, 0.32 | 2, -0.01 | 2, -0.05 | 65, -1.11 |
| 83.0 | A | 8, -0.07 | 5, 0.25 | 2, -0.01 | 9, -0.19 | 62, -1.09 |
| 84.4 | A | 10, -0.09 | 6, 0.32 | 1, 0.00 | 9, -0.19 | 67, -1.18 |
| 85.6 | A | 5, -0.05 | 5, 0.28 | 1, 0.00 | 2, -0.04 | 75, -1.35 |
| 87.8 | A | 4, -0.03 | 4, 0.25 | 1, -0.01 | 7, -0.13 | 73, -1.34 |
| 89.0 | A | 3, -0.03 | 6, 0.36 | 1, 0.00 | 6, -0.14 | 71, -1.34 |
| 91.8 | A | 8, -0.08 | 5, 0.30 | 1, -0.01 | 3, -0.06 | 78, -1.49 |
| 92.6 | A | 3, -0.03 | 5, 0.33 | 1, 0.00 | 10, -0.23 | 75, -1.43 |
| 93.6 | A | 3, -0.03 | 5, 0.33 | 1, 0.00 | 15, -0.32 | 69, -1.35 |
| 95.2 | A | 5, -0.05 | 3, 0.19 | 1, 0.00 | 2, -0.06 | 77, -1.54 |
| 96.0 | A | 4, -0.04 | 5, 0.31 | 2, -0.01 | 1, -0.02 | 81, -1.61 |
| 97.3 | A | 4, -0.04 | 5, 0.32 | 0, 0.00 | 2, -0.06 | 80, -1.61 |
| 98.9 | A | 5, -0.05 | 8, 0.51 | 2, -0.01 | 6, -0.14 | 71, -1.49 |
| 100.3 | A | 4, -0.04 | 6, 0.37 | 1, -0.01 | 3, -0.07 | 81, -1.68 |
| 101.3 | A | 2, -0.02 | 7, 0.43 | 0, 0.00 | 2, -0.04 | 82, -1.72 |
| 103.7 | A | 2, -0.03 | 5, 0.33 | 1, 0.00 | 4, -0.10 | 77, -1.67 |
| 104.3 | A | 4, -0.04 | 7, 0.50 | 1, -0.01 | 2, -0.06 | 76, -1.64 |
| 105.6 | A | 5, -0.06 | 6, 0.43 | 2, -0.01 | 1, -0.01 | 80, -1.75 |
| 107.6 | A | 1, -0.01 | 9, 0.56 | 0, 0.00 | 5, -0.13 | 79, -1.77 |
| 108.3 | A | 1, -0.01 | 7, 0.49 | 0, 0.00 | 3, -0.08 | 81, -1.82 |
| 109.7 | A | 3, -0.03 | 7, 0.48 | 0, 0.00 | 2, -0.06 | 81, -1.86 |
| 111.0 | A | 2, -0.02 | 5, 0.37 | 1, -0.01 | 4, -0.11 | 73, -1.69 |
| 112.4 | A | 2, -0.02 | 10, 0.72 | 0, 0.00 | 1, -0.02 | 67, -1.61 |
| 113.1 | A | 4, -0.05 | 7, 0.55 | 2, -0.01 | 6, -0.17 | 73, -1.71 |
| 115.1 | A | 3, -0.04 | 7, 0.49 | 1, 0.00 | 3, -0.09 | 81, -1.97 |
| 115.4 | A | 4, -0.04 | 6, 0.41 | 1, -0.01 | 2, -0.06 | 83, -1.97 |
| 117.4 | A | 3, -0.03 | 8, 0.62 | 1, 0.00 | 3, -0.08 | 79, -1.95 |
| 117.5 | A | 3, -0.03 | 6, 0.41 | 1, 0.00 | 4, -0.11 | 79, -1.94 |
| 118.1 | A | 2, -0.03 | 5, 0.35 | 1, 0.00 | 2, -0.06 | 81, -1.99 |
| 120.5 | A | 1, -0.02 | 9, 0.63 | 0, 0.00 | 2, -0.07 | 77, -1.96 |
| 121.1 | A | 2, -0.02 | 8, 0.61 | 1, -0.01 | 2, -0.08 | 78, -1.99 |
| 121.9 | A | 2, -0.02 | 9, 0.64 | 1, 0.00 | 3, -0.09 | 82, -2.09 |
| 122.4 | A | 4, -0.05 | 6, 0.48 | 1, -0.01 | 5, -0.16 | 74, -1.91 |
| 124.4 | A | 3, -0.04 | 7, 0.52 | 1, -0.01 | 5, -0.15 | 78, -1.98 |
| 126.3 | A | 1, -0.02 | 7, 0.58 | 0, 0.00 | 3, -0.08 | 73, -1.94 |
| 127.1 | A | 2, -0.03 | 10, 0.81 | 0, 0.00 | 5, -0.14 | 71, -1.89 |
| 129.0 | A | 2, -0.02 | 10, 0.82 | 0, 0.00 | 7, -0.23 | 71, -1.92 |
| 130.7 | A | 3, -0.05 | 9, 0.70 | 1, 0.00 | 6, -0.21 | 72, -1.99 |
| 131.3 | A | 1, -0.01 | 13, 0.86 | 1, 0.00 | 5, -0.16 | 66, -1.90 |
| 132.3 | A | 1, -0.02 | 9, 0.85 | 0, 0.00 | 4, -0.12 | 68, -1.82 |
| 134.0 | A | 1, -0.02 | 8, 0.68 | 0, 0.00 | 8, -0.26 | 67, -1.90 |
| 135.5 | A | 1, -0.02 | 12, 1.02 | 1, -0.01 | 1, -0.03 | 72, -2.03 |
| 137.0 | A | 2, -0.03 | 7, 0.53 | 1, 0.00 | 7, -0.22 | 79, -2.26 |
| 137.8 | A | 1, -0.01 | 11, 0.89 | 1, 0.00 | 5, -0.18 | 77, -2.21 |
| 139.3 | A | 1, -0.01 | 10, 0.77* | 0, 0.00 | 5, -0.16 | 73, -2.15 |
| 139.8 | A | 2, -0.03 | 7, 0.67* | 1, -0.01 | 3, -0.08 | 83, -2.42 |
| 141.1 | A | 3, -0.04 | 14, 1.17 | 1, 0.00 | 8, -0.32 | 69, -2.09 |
| 143.3 | A | 5, -0.08 | 11, 0.73 | 1, 0.00 | 9, -0.34 | 68, -2.04 |
| 144.6 | A | 2, -0.04 | 8, 0.62 | 2, -0.01 | 4, -0.14 | 72, -2.23 |
| 145.4 | A | 2, -0.04 | 18, 1.25 | 0, 0.00 | 5, -0.16 | 66, -2.05 |
| 146.0 | A | 4, -0.07 | 21, 1.24* | 1, 0.00 | 17, -0.54 | 49, -1.44 |
| 147.1 | A | 3, -0.04 | 28, 2.44* | 0, 0.00 | 10, -0.23 | 53, -1.64 |
| 148.3 | A | 2, -0.03 | 19, 1.82* | 1, 0.00 | 5, -0.16 | 71, -2.23 |
| 149.8 | A | 1, -0.02 | 16, 1.22 | 0, 0.00 | 6, -0.20 | 70, -2.20 |
| 151.1 | A | 1, -0.01 | 21, 1.89 | 0, 0.00 | 6, -0.20 | 68, -2.14 |
| 152.3 | A | 2, -0.03 | 30, 1.89* | 0, 0.00 | 1, -0.05 | 60, -1.97 |
| 153.1 | A | 2, -0.03 | 26, 2.79* | 1, 0.00 | 8, -0.28 | 53, -1.74 |
| 153.9 | A | 0, -0.01 | 30, 2.80* | 0, 0.00 | 2, -0.07 | 53, -1.76 |
| 154.1 | A | 1, -0.01 | 30, 4.14* | 1, -0.01 | 1, -0.04 | 59, -1.81 |
| 155.9 | A | 1, -0.01 | 19, 1.78* | 0, 0.00 | 1, -0.03 | 73, -2.39 |
| 158.0 | A | 1, -0.02 | 18, 1.39 | 1, -0.01 | 4, -0.14 | 70, -2.39 |
| 159.0 | A | 1, -0.01 | 34, 1.82* | 0, 0.00 | 1, -0.04 | 57, -2.00 |
| 159.7 | A | 1, -0.02 | 25, 3.21* | 1, 0.00 | 4, -0.17 | 58, -1.92 |
| 160.3 | A | 2, -0.03 | 18, 1.78* | 1, -0.01 | 7, -0.23 | 61, -2.07 |
| 161.5 | A | 2, -0.04 | 27, 2.10* | 0, 0.00 | 3, -0.11 | 58, -2.23* |
| 161.9 | A | 1, -0.01 | 46, 5.08* | 0, 0.00 | 3, -0.10 | 45, -1.42 |
| 162.2 | A | 1, -0.01 | 24, 2.24* | 0, 0.00 | 1, -0.03 | 70, -2.28* |
| 163.2 | A | 1, -0.02 | 42, 6.52* | 1, 0.00 | 1, -0.05 | 49, -1.41* |
| 163.8 | A | 1, -0.01 | 24, 1.74* | 0, 0.00 | 1, -0.06 | 67, -2.46* |
| 164.8 | A | 0, -0.01 | 29, 2.58* | 1, -0.01 | 2, -0.08 | 63, -2.25 |
| 165.1 | A | 1, -0.02 | 31, 3.43* | 1, -0.01 | 4, -0.14 | 60, -1.94 |
| 167.0 | A | 1, -0.02 | 26, 3.55* | 1, -0.01 | 2, -0.08 | 61, -1.99 |
| 167.6 | A | 1, -0.02 | 31, 5.12* | 1, -0.01 | 3, -0.10 | 55, -1.81 |
| 168.8 | A | 1, -0.03 | 32, 4.98* | 2, -0.02 | 2, -0.09 | 55, -1.93 |
| 170.2 | A | 1, -0.02 | 29, 1.87* | 1, -0.01 | 1, -0.03 | 59, -2.18 |
| 171.1 | A | 1, -0.01 | 45, 7.48* | 0, 0.00 | 1, -0.03 | 45, -1.67 |
| 172.1 | A | 1, -0.02 | 34, 4.23* | 1, -0.01 | 1, -0.05 | 54, -1.89 |
| 172.9 | A | 1, -0.02 | 27, 2.38* | 1, 0.00 | 5, -0.20 | 56, -2.00 |
| 174.3 | A | 1, -0.01 | 32, 2.83* | 1, -0.01 | 2, -0.10 | 52, -1.94 |
| 175.8 | A | 1, -0.03 | 18, 2.00* | 1, 0.00 | 1, -0.03 | 69, -2.56 |
| 176.0 | A | 1, -0.02 | 25, 4.55* | 2, -0.02 | 1, -0.06 | 59, -2.02 |
| 177.5 | A | 1, -0.02 | 24, 2.49* | 0, 0.00 | 4, -0.14 | 67, -2.55 |
| 178.7 | A | 1, -0.01 | 28, 3.23* | 0, 0.00 | 0, -0.01 | 64, -2.36 |
| 179.2 | A | 0, -0.01 | 46, 8.02* | 1, -0.01 | 1, -0.04 | 43, -1.68 |
| 180.6 | A | 1, -0.01 | 37, 4.14* | 1, -0.01 | 3, -0.14 | 54, -2.12 |
| 182.0 | A | 2, -0.04 | 23, 1.93* | 0, 0.00 | 4, -0.18 | 67, -2.43 |
| 182.3 | A | 1, -0.01 | 57, 7.71* | 0, 0.00 | 1, -0.03 | 37, -1.48* |
| 183.4 | A | 0, -0.01 | 29, 3.20* | 0, 0.00 | 1, -0.05 | 62, -2.33* |
| 184.6 | A | 1, -0.02 | 33, 3.31* | 1, -0.01 | 3, -0.11 | 56, -2.19 |
| 185.8 | A | 0, -0.01 | 45, 6.93* | 0, 0.00 | 1, -0.05 | 49, -1.94 |
| 186.9 | A | 1, -0.02 | 44, 4.88* | 0, 0.00 | 2, -0.10 | 47, -1.86 |
| 188.1 | A | 0, -0.01 | 55, 8.30* | 1, -0.01 | 1, -0.04 | 36, -1.16 |
| 188.8 | A | 1, -0.01 | 29, 2.03* | 0, 0.00 | 2, -0.07 | 52, -2.58* |
| 189.3 | A | 1, -0.02 | 25, 5.51* | 0, 0.00 | 3, -0.13 | 67, -2.12* |
| 189.6 | A | 0, -0.01 | 50, 8.23* | 1, -0.01 | 1, -0.04 | 44, -1.71 |
| 192.0 | A | 1, -0.03 | 31, 3.67* | 0, 0.00 | 3, -0.12 | 57, -2.33 |
| 194.1 | A | 2, -0.04 | 33, 4.54* | 3, -0.03 | 1, -0.03 | 50, -2.06 |
| 194.9 | A | 0, -0.01 | 39, 4.62* | 0, 0.00 | 1, -0.07 | 54, -2.09 |
| 195.9 | A | 1, -0.02 | 54, 9.22* | 0, 0.00 | 2, -0.08 | 37, -1.11* |
| 196.7 | A | 1, -0.02 | 37, 9.13* | 0, 0.00 | 0, -0.02 | 54, -2.63* |
| 198.0 | A | 1, -0.01 | 38, 3.26* | 0, 0.00 | 3, -0.12 | 50, -2.07 |
| 198.5 | A | 1, -0.01 | 43, 4.28* | 0, 0.00 | 6, -0.32 | 42, -1.51 |
| 200.1 | A | 3, -0.07 | 44, 3.89* | 0, 0.00 | 2, -0.11 | 45, -2.03 |
| 201.7 | A | 0, -0.01 | 61, 10.22* | 1, -0.01 | 3, -0.12 | 30, -1.39 |
| 202.6 | A | 1, -0.01 | 45, 7.13* | 0, 0.00 | 3, -0.17 | 40, -1.57 |
| 203.9 | A | 0, -0.01 | 38, 7.48* | 0, 0.00 | 7, -0.33 | 49, -1.98 |
| 205.1 | A | 1, 0.00 | 58, 10.72* | 1, -0.01 | 4, -0.18 | 31, -1.37 |
| 205.1 | A | 5, -0.13 | 33, 2.06* | 0, 0.00 | 0, -0.02 | 59, -2.45 |
| 207.1 | A | 0, -0.01 | 36, 3.17* | 0, 0.00 | 5, -0.23 | 51, -2.09 |
| 209.0 | A | 1, -0.03 | 52, 8.05* | 0, 0.00 | 3, -0.14 | 34, -1.63 |
| 209.5 | A | 1, -0.01 | 61, 11.83* | 0, 0.00 | 1, -0.03 | 34, -1.49 |
| 210.7 | A | 4, -0.09 | 52, 8.88* | 0, 0.00 | 2, -0.10 | 36, -1.39 |
| 211.8 | A | 0, -0.01 | 54, 4.48* | 0, 0.00 | 4, -0.20 | 34, -1.44* |
| 212.1 | A | 1, -0.02 | 43, 6.19* | 0, 0.00 | 2, -0.08 | 37, -1.51* |
| 214.6 | A | 0, -0.01 | 52, 10.54* | 0, 0.00 | 1, -0.06 | 35, -1.47 |
| 215.9 | A | 2, -0.04 | 42, 6.31* | 0, 0.00 | 2, -0.10 | 39, -1.86 |
| 217.6 | A | 3, -0.06 | 32, 6.45* | 0, 0.00 | 4, -0.19 | 44, -2.15 |
| 218.3 | A | 1, -0.02 | 26, 4.53* | 0, 0.00 | 3, -0.14 | 47, -1.95 |
| 219.7 | A | 0, -0.01 | 50, 8.78* | 1, -0.01 | 6, -0.31 | 32, -1.48 |
| 221.6 | A | 0, -0.01 | 57, 7.39* | 1, -0.01 | 2, -0.10 | 29, -1.54* |
| 222.5 | A | 2, -0.04 | 47, 11.47* | 0, 0.00 | 1, -0.05 | 42, -1.57* |
| 223.4 | A | 2, -0.05 | 35, 3.66* | 0, 0.00 | 3, -0.15 | 56, -3.02* |
| 225.6 | A | 1, -0.02 | 43, 4.82* | 1, -0.01 | 3, -0.12 | 42, -2.21 |
| 225.9 | A | 1, -0.02 | 39, 10.78* | 1, -0.01 | 3, -0.19 | 45, -1.70 |
| 227.0 | A | 1, -0.02 | 37, 5.33* | 0, 0.00 | 11, -0.51 | 47, -1.94 |
| 230.1 | A | 0, -0.01 | 42, 9.53* | 0, 0.00 | 4, -0.19 | 30, -1.13* |
| 230.8 | A | 1, -0.02 | 40, 7.25* | 0, 0.00 | 1, -0.03 | 51, -2.58* |
| 232.7 | A | 1, -0.02 | 37, 2.19* | 0, 0.00 | 1, -0.05 | 52, -2.71 |
| 233.9 | A | 1, -0.01 | 51, 8.10* | 0, 0.00 | 1, -0.05 | 26, -1.37 |
| 236.0 | A | 1, -0.02 | 30, 10.78* | 0, 0.00 | 1, -0.03 | 55, -2.22 |
| 237.6 | A | 1, -0.03 | 57, 11.12* | 0, 0.00 | 2, -0.12 | 28, -1.32 |
| 239.6 | A | 4, -0.10 | 50, 6.64* | 0, 0.00 | 0, -0.02 | 28, -1.30 |
| 244.1 | A | 0, -0.01 | 73, 13.78 | 0, 0.00 | 4, -0.21 | 20, -0.99 |
| 245.5 | A | 11, -0.30 | 37, 17.44* | 0, 0.00 | 2, -0.11 | 39, -2.15 |
| 247.8 | A | 1, -0.04 | 45, 11.49* | 0, 0.00 | 1, -0.07 | 37, -2.38* |
| 249.4 | A | 4, -0.12 | 38, 6.66* | 0, 0.00 | 0, -0.01 | 49, -1.94* |
| 251.1 | A | 7, -0.20 | 43, 0.07* | 0, -0.01 | 1, -0.07 | 40, -2.43* |
| 252.5 | A | 15, -0.41 | 26, 2.26* | 0, 0.00 | 2, -0.09 | 51, -2.36* |
| 255.4 | A | 4, -0.09 | 52, 12.45* | 0, 0.00 | 3, -0.18 | 37, -1.70 |
| 256.9 | A | 4, -0.11 | 60, 13.90* | 0, 0.00 | 1, -0.06 | 28, -1.35 |
| 259.2 | A | 0, -0.01 | 64, 13.20* | 0, 0.00 | 1, -0.06 | 20, -1.04 |
| 264.8 | A | 1, -0.03 | 67, 9.42* | 0, 0.00 | 0, -0.01 | 24, -1.42 |
| 268.2 | A | 1, -0.04 | 79, 16.10* | 0, 0.00 | 0, -0.02 | 14, -0.85 |
| 270.8 | A | 1, -0.02 | 5, 0.58 | 2, -0.02 | 0, -0.02 | 46, -2.46 |
| 272.7 | A | 1, -0.04 | 34, 13.59* | 0, -0.01 | 0, -0.01 | 43, -2.23 |
| 274.9 | A | 1, -0.03 | 10, 0.34* | 1, -0.01 | 0, -0.01 | 45, -2.56 |
| 275.7 | A | 1, -0.04 | 72, 16.67 | 0, 0.00 | 0, -0.01 | 19, -0.95 |
| 284.8 | A | 2, -0.10 | 85, 19.36 | 0, 0.00 | 0, -0.01 | 11, -0.13* |
| 287.2 | A | 5, 0.12* | 76, 19.59 | 0, 0.00 | 0, -0.02 | 18, -0.36 |
| 287.6 | A | 23, -0.95* | 23, 0.82* | 0, 0.00 | 1, -0.07 | 52, -4.28* |
| 298.0 | A | 0, -0.01 | 87, 19.70 | 0, 0.00 | 0, -0.03 | 10, -0.60 |
| 307.0 | A | 0, -0.01 | 82, 19.25 | 0, 0.00 | 0, -0.03 | 12, -0.75 |
| 313.3 | A | 1, -0.02 | 88, 20.65 | 0, 0.00 | 0, -0.01 | 10, -0.65 |
| 318.2 | A | 0, -0.01 | 89, 21.18 | 0, 0.00 | 0, -0.02 | 9, -0.59 |
| 320.9 | A | 0, -0.01 | 86, 20.83 | 0, 0.00 | 1, -0.05 | 10, -0.64 |
| 326.1 | A | 0, -0.01 | 88, 21.59 | 0, 0.00 | 0, 0.00 | 9, -0.60 |
| 333.9 | A | 0, -0.01 | 90, 22.59 | 0, 0.00 | 0, -0.01 | 8, -0.52 |
| 335.2 | A | 0, -0.01 | 91, 22.89 | 0, 0.00 | 0, 0.00 | 7, -0.45 |
| 342.9 | A | 0, -0.01 | 93, 23.83 | 0, 0.00 | 0, 0.00 | 6, -0.39 |
| 346.3 | A | 0, -0.01 | 91, 23.56 | 0, 0.00 | 0, -0.01 | 7, -0.47 |
| 351.5 | A | 0, 0.00 | 92, 24.22 | 0, 0.00 | 0, 0.00 | 6, -0.42 |
| 354.8 | A | 0, -0.01 | 93, 24.47 | 0, 0.00 | 0, -0.01 | 6, -0.42 |
| 360.3 | A | 0, -0.01 | 89, 24.03 | 0, 0.00 | 0, 0.00 | 10, -0.70 |
| 368.8 | A | 0, 0.00 | 95, 26.18 | 0, 0.00 | 0, 0.00 | 4, -0.27 |
| 379.2 | A | 0, 0.00 | 94, 26.57 | 0, 0.00 | 0, -0.01 | 5, -0.36 |

For a small change of mass, or a mode that the element dominates, and unless the mode mixes with a near one of its own symmetry, a shift is close to ω[√(1 − s(1 − m/m′)) − 1], where m and m′ are the two masses and s is the element's share of the kinetic energy. That is exact for a diatomic molecule, and for any mode to first order in the change of mass. For the mode at 379 cm⁻¹ (A) with ⁶Li that is 379.2 × [√(1 − 0.941 × -0.1538) − 1] = 26.49 cm⁻¹, against 26.57 from the whole matrix. The shifts are harmonic, and leave out the change of volume and the disorder of a mixture of isotopes.

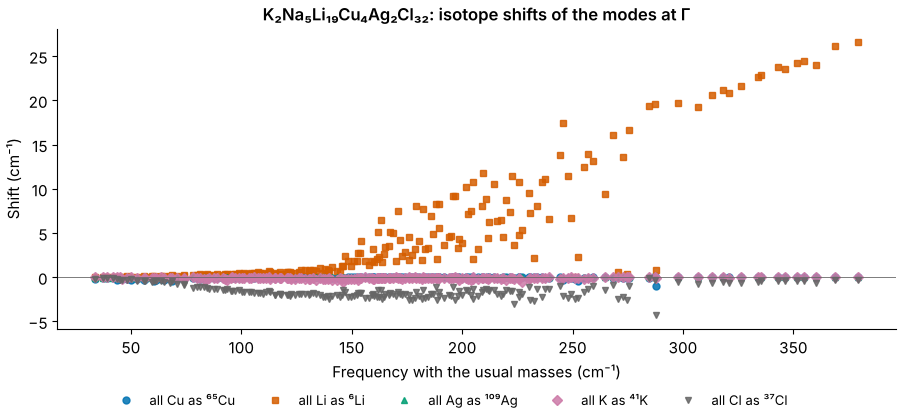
How far each real mode at Γ of ordering F2-210 (P1) moves when all atoms of one element are given another isotope's mass.

## Ordering F2-1 (P1)

It stands for 25% of the polymorph at 300 K. Its modes are its own, so what follows isn't averaged with other orderings.

The modes are from r²SCAN+rVV10, in our DFT code.

Changing an isotope changes the masses and leaves the force constants alone, so the shifts show which atoms each line belongs to. The dynamical matrix was built again from the force constants that were calculated for the vibrations at Γ, with each of the elements below in turn given another mass, and modes were paired by the overlap of their eigenvectors. A star marks a pair whose squared overlap is under 0.7, where the new mass mixes neighbouring modes and the shift means little. The masses are physical constants.

| Element | Usual mass (amu) | Substituted mass (amu) |
| --- | --- | --- |
| Li | 6.940 | 6.015 |
| Cl | 35.450 | 36.966 |
| K | 39.098 | 40.962 |
| Cu | 63.546 | 64.928 |
| Ag | 107.868 | 108.905 |

| cm⁻¹ | Symmetry | Li's share (%), and shift with ⁶Li (cm⁻¹) | Cl's share (%), and shift with ³⁷Cl (cm⁻¹) | K's share (%), and shift with ⁴¹K (cm⁻¹) | Cu's share (%), and shift with ⁶⁵Cu (cm⁻¹) | Ag's share (%), and shift with ¹⁰⁹Ag (cm⁻¹) |
| --- | --- | --- | --- | --- | --- | --- |
| 21.9 | A | 1, 0.01 | 10, -0.05 | 0, 0.00 | 10, -0.02 | 79, -0.08 |
| 26.8 | A | 1, 0.01 | 11, -0.06 | 0, 0.00 | 11, -0.03 | 76, -0.10 |
| 30.6 | A | 0, 0.01 | 10, -0.06 | 1, -0.01 | 73, -0.24 | 14, -0.02 |
| 35.9 | A | 1, 0.02 | 6, -0.04 | 1, 0.00 | 81, -0.31 | 11, -0.02 |
| 41.5 | A | 1, 0.03 | 38, -0.34 | 14, -0.14 | 33, -0.15 | 11, -0.02 |
| 43.1 | A | 1, 0.04 | 15, -0.14 | 6, -0.06 | 64, -0.30 | 11, -0.02 |
| 47.8 | A | 1, 0.03 | 27, -0.28 | 4, -0.05 | 24, -0.13 | 40, -0.09 |
| 48.6 | A | 1, 0.04 | 24, -0.25 | 5, -0.05 | 16, -0.09 | 52, -0.12 |
| 51.2 | A | 2, 0.07 | 43, -0.47 | 14, -0.18 | 25, -0.14 | 12, -0.03 |
| 53.3 | A | 2, 0.05 | 24, -0.27 | 1, -0.01 | 41, -0.24 | 30, -0.08 |
| 55.0 | A | 2, 0.08 | 31, -0.37 | 9, -0.12 | 39, -0.23 | 15, -0.04 |
| 56.9 | A | 2, 0.07 | 33, -0.39 | 5, -0.07 | 46, -0.28 | 10, -0.03 |
| 58.0 | A | 2, 0.07 | 26, -0.31 | 1, -0.01 | 56, -0.35 | 12, -0.03 |
| 60.2 | A | 2, 0.07 | 23, -0.30 | 3, -0.04 | 47, -0.32 | 22, -0.07 |
| 60.9 | A | 3, 0.14 | 35, -0.45 | 1, -0.02 | 30, -0.18 | 26, -0.07 |
| 62.6 | A | 2, 0.10 | 45, -0.59 | 8, -0.12 | 35, -0.23 | 7, -0.02 |
| 65.1 | A | 3, 0.11 | 40, -0.55 | 6, -0.10 | 45, -0.31 | 3, -0.01 |
| 66.0 | A | 3, 0.13 | 35, -0.49 | 5, -0.08 | 53, -0.37 | 1, 0.00 |
| 68.2 | A | 3, 0.16 | 54, -0.77 | 2, -0.03 | 33, -0.24 | 3, -0.01 |
| 72.6 | A | 3, 0.16 | 53, -0.82 | 4, -0.07 | 26, -0.21 | 8, -0.03 |
| 73.8 | A | 3, 0.17 | 66, -1.01 | 3, -0.05 | 17, -0.13 | 1, 0.00 |
| 76.0 | A | 4, 0.22 | 72, -1.14 | 2, -0.04 | 10, -0.08 | 7, -0.02 |
| 80.9 | A | 4, 0.23 | 62, -1.05 | 6, -0.11 | 14, -0.12 | 4, -0.02 |
| 82.3 | A | 3, 0.17 | 70, -1.20 | 9, -0.19 | 8, -0.07 | 1, 0.00 |
| 83.8 | A | 4, 0.24 | 69, -1.20 | 2, -0.04 | 13, -0.11 | 3, -0.01 |
| 85.4 | A | 4, 0.21 | 58, -1.05 | 22, -0.44 | 10, -0.09 | 1, 0.00 |
| 88.0 | A | 5, 0.31 | 69, -1.28 | 4, -0.08 | 4, -0.04 | 2, -0.01 |
| 90.5 | A | 4, 0.21 | 66, -1.26 | 8, -0.16 | 7, -0.06 | 3, -0.01 |
| 91.4 | A | 6, 0.33 | 76, -1.48 | 9, -0.20 | 3, -0.03 | 1, 0.00 |
| 92.2 | A | 7, 0.41 | 79, -1.49 | 2, -0.03 | 1, -0.01 | 1, -0.01 |
| 94.8 | A | 6, 0.37 | 74, -1.48 | 3, -0.08 | 3, -0.03 | 3, -0.01 |
| 95.5 | A | 4, 0.27 | 70, -1.45* | 7, -0.20 | 5, -0.06 | 1, 0.00 |
| 95.6 | A | 6, 0.37 | 75, -1.42* | 5, -0.08 | 4, -0.04 | 0, 0.00 |
| 100.4 | A | 5, 0.33 | 73, -1.55 | 5, -0.12 | 4, -0.05 | 2, -0.01 |
| 101.5 | A | 6, 0.39 | 81, -1.72 | 7, -0.16 | 3, -0.03 | 0, 0.00 |
| 101.8 | A | 6, 0.36 | 79, -1.69 | 3, -0.06 | 2, -0.02 | 1, -0.01 |
| 102.7 | A | 6, 0.37 | 81, -1.73 | 3, -0.07 | 3, -0.03 | 0, 0.00 |
| 103.8 | A | 5, 0.30 | 72, -1.59 | 8, -0.21 | 3, -0.03 | 3, -0.01 |
| 104.7 | A | 4, 0.29 | 85, -1.83 | 1, -0.02 | 2, -0.02 | 0, 0.00 |
| 107.2 | A | 8, 0.52 | 80, -1.79 | 4, -0.10 | 2, -0.02 | 0, 0.00 |
| 109.0 | A | 5, 0.33 | 87, -1.97 | 4, -0.10 | 2, -0.02 | 0, 0.00 |
| 109.7 | A | 6, 0.42 | 85, -1.96 | 2, -0.05 | 1, -0.01 | 1, 0.00 |
| 110.3 | A | 5, 0.31 | 75, -1.76 | 4, -0.12 | 3, -0.03 | 0, 0.00 |
| 111.6 | A | 6, 0.41 | 73, -1.71 | 5, -0.13 | 3, -0.04 | 1, 0.00 |
| 114.5 | A | 6, 0.42 | 80, -1.96 | 2, -0.06 | 3, -0.04 | 1, -0.01 |
| 114.7 | A | 7, 0.48 | 76, -1.78 | 6, -0.14 | 2, -0.02 | 1, -0.01 |
| 115.5 | A | 6, 0.49 | 87, -2.08 | 1, -0.04 | 1, -0.01 | 0, 0.00 |
| 117.0 | A | 4, 0.33 | 80, -1.95 | 3, -0.08 | 2, -0.02 | 0, 0.00 |
| 118.1 | A | 7, 0.50* | 78, -1.93 | 1, -0.04 | 0, -0.01 | 2, -0.01 |
| 118.3 | A | 5, 0.40* | 79, -1.95 | 6, -0.15 | 1, -0.02 | 0, 0.00 |
| 120.3 | A | 7, 0.46 | 72, -1.92 | 3, -0.08 | 1, -0.01 | 1, 0.00 |
| 120.8 | A | 6, 0.44 | 79, -1.88 | 2, -0.07 | 1, -0.02 | 2, -0.01 |
| 122.1 | A | 7, 0.50 | 80, -2.04 | 3, -0.09 | 1, -0.01 | 2, -0.01 |
| 123.7 | A | 6, 0.46 | 69, -1.84 | 2, -0.07 | 1, -0.01 | 0, 0.00 |
| 124.4 | A | 6, 0.41 | 81, -2.09 | 2, -0.06 | 2, -0.02 | 1, 0.00 |
| 124.9 | A | 9, 0.69 | 76, -1.97 | 5, -0.14 | 0, -0.01 | 0, 0.00 |
| 126.8 | A | 6, 0.45 | 79, -2.10 | 1, -0.03 | 1, -0.02 | 1, 0.00 |
| 127.3 | A | 6, 0.50 | 74, -1.97 | 6, -0.18 | 2, -0.03 | 0, 0.00 |
| 128.5 | A | 8, 0.60 | 83, -2.22 | 2, -0.07 | 1, -0.01 | 1, 0.00 |
| 129.4 | A | 6, 0.51 | 82, -2.22 | 4, -0.12 | 1, -0.01 | 0, 0.00 |
| 131.0 | A | 10, 0.77 | 80, -2.18 | 2, -0.08 | 1, -0.01 | 0, 0.00 |
| 131.8 | A | 8, 0.61 | 73, -2.01 | 9, -0.30 | 2, -0.02 | 1, -0.01 |
| 133.1 | A | 7, 0.58 | 65, -1.82 | 9, -0.29 | 2, -0.02 | 1, 0.00 |
| 135.2 | A | 4, 0.30 | 73, -2.16 | 14, -0.53 | 5, -0.08 | 0, 0.00 |
| 135.7 | A | 8, 0.64 | 75, -2.06 | 7, -0.17 | 2, -0.03 | 0, 0.00 |
| 137.0 | A | 9, 0.72 | 75, -2.07 | 7, -0.22 | 1, -0.01 | 1, 0.00 |
| 139.1 | A | 6, 0.47 | 73, -2.14 | 5, -0.17 | 1, -0.02 | 1, 0.00 |
| 139.9 | A | 16, 1.22 | 66, -1.97 | 4, -0.17 | 3, -0.04 | 1, 0.00 |
| 141.2 | A | 9, 0.78 | 67, -1.99 | 7, -0.24 | 3, -0.05 | 1, 0.00 |
| 142.2 | A | 9, 0.79 | 54, -1.65 | 10, -0.39 | 3, -0.05 | 1, -0.01 |
| 143.8 | A | 5, 0.38 | 57, -1.66 | 21, -0.58 | 3, -0.05 | 0, 0.00 |
| 145.1 | A | 8, 0.59 | 73, -2.20 | 7, -0.23 | 2, -0.03 | 1, -0.01 |
| 145.8 | A | 19, 1.63 | 65, -2.01 | 8, -0.21 | 2, -0.03 | 0, 0.00 |
| 147.5 | A | 6, 0.53 | 83, -2.57 | 2, -0.08 | 1, -0.02 | 1, 0.00 |
| 148.3 | A | 13, 0.93* | 80, -2.48 | 3, -0.10 | 1, -0.02 | 0, 0.00 |
| 148.4 | A | 15, 1.53* | 70, -2.17 | 2, -0.06 | 2, -0.03 | 0, 0.00 |
| 149.0 | A | 6, 0.55* | 71, -2.22 | 10, -0.28 | 2, -0.03 | 1, -0.01 |
| 151.1 | A | 8, 0.60 | 77, -2.50 | 2, -0.06 | 1, -0.02 | 1, -0.01 |
| 151.5 | A | 22, 1.40 | 59, -1.79 | 4, -0.14 | 1, -0.01 | 0, 0.00 |
| 153.3 | A | 14, 0.82* | 71, -2.45 | 1, -0.04 | 1, -0.02 | 3, -0.02 |
| 153.8 | A | 15, 1.67* | 69, -2.19 | 4, -0.14 | 1, -0.02 | 1, -0.01 |
| 154.5 | A | 16, 1.40* | 63, -1.97 | 4, -0.17 | 1, -0.01 | 3, -0.02 |
| 155.9 | A | 17, 1.60* | 65, -2.10 | 6, -0.19 | 0, -0.01 | 0, 0.00 |
| 157.8 | A | 17, 1.56* | 71, -2.34 | 2, -0.09 | 1, -0.01 | 1, -0.01 |
| 159.0 | A | 28, 2.29* | 56, -1.99 | 3, -0.10 | 0, -0.01 | 1, 0.00 |
| 160.1 | A | 27, 2.07* | 51, -1.74 | 2, -0.09 | 1, -0.02 | 2, -0.01 |
| 160.9 | A | 30, 5.29* | 56, -1.80 | 1, -0.06 | 0, -0.01 | 1, 0.00 |
| 162.2 | A | 13, 0.84* | 63, -2.10 | 7, -0.24 | 1, -0.02 | 2, -0.02 |
| 163.4 | A | 34, 5.07* | 58, -2.15 | 2, -0.07 | 0, -0.01 | 1, -0.01 |
| 163.7 | A | 19, 0.82* | 50, -1.71* | 2, -0.08 | 1, -0.01 | 5, -0.04 |
| 164.6 | A | 17, 0.64* | 67, -2.10* | 3, -0.10 | 2, -0.03 | 1, -0.01 |
| 166.1 | A | 23, 3.40* | 57, -1.98 | 3, -0.11 | 1, -0.02 | 2, -0.02 |
| 167.4 | A | 22, 3.16* | 65, -2.19 | 3, -0.12 | 1, -0.01 | 1, 0.00 |
| 168.0 | A | 28, 1.95* | 63, -2.33 | 1, -0.06 | 1, -0.02 | 1, 0.00 |
| 169.7 | A | 48, 3.71* | 42, -1.57 | 2, -0.09 | 0, 0.00 | 1, -0.01 |
| 171.0 | A | 33, 7.35* | 55, -2.10 | 1, -0.04 | 1, -0.02 | 2, -0.02 |
| 171.8 | A | 19, 2.39* | 70, -2.46 | 2, -0.09 | 0, -0.01 | 0, 0.00 |
| 173.1 | A | 33, 2.33* | 52, -1.83* | 4, -0.16 | 0, -0.01 | 1, -0.01 |
| 173.5 | A | 28, 1.23* | 67, -2.64* | 3, -0.07 | 1, -0.02 | 0, 0.00 |
| 174.3 | A | 24, 1.90* | 68, -2.52 | 1, -0.04 | 1, -0.01 | 1, -0.01 |
| 175.1 | A | 32, 1.79* | 58, -2.15 | 3, -0.13 | 1, -0.01 | 0, 0.00 |
| 176.2 | A | 32, 4.29* | 65, -2.48 | 1, -0.02 | 1, -0.01 | 0, 0.00 |
| 177.1 | A | 32, 7.89* | 59, -2.13 | 1, -0.03 | 1, -0.01 | 0, 0.00 |
| 178.2 | A | 26, 1.45* | 62, -2.25 | 3, -0.12 | 1, -0.01 | 1, -0.01 |
| 178.2 | A | 47, 5.46* | 42, -1.56* | 1, -0.03 | 0, -0.01 | 0, 0.00 |
| 178.7 | A | 49, 7.47* | 47, -1.72 | 1, -0.03 | 0, 0.00 | 0, 0.00 |
| 179.2 | A | 18, 2.49* | 59, -2.09* | 2, -0.08 | 1, -0.02 | 1, -0.01 |
| 179.9 | A | 33, 2.80* | 53, -1.81 | 2, -0.08 | 0, 0.00 | 3, -0.02 |
| 182.1 | A | 48, 6.07* | 47, -1.66 | 1, -0.03 | 0, -0.01 | 0, 0.00 |
| 182.8 | A | 13, 1.26* | 67, -2.65 | 1, -0.05 | 2, -0.04 | 0, 0.00 |
| 184.6 | A | 41, 6.22* | 49, -1.88 | 2, -0.12 | 0, -0.01 | 0, 0.00 |
| 185.0 | A | 32, 2.88* | 57, -2.52 | 3, -0.09 | 1, -0.01 | 0, 0.00 |
| 186.1 | A | 53, 10.31* | 42, -1.65* | 0, -0.02 | 0, -0.01 | 0, 0.00 |
| 187.4 | A | 30, 4.31* | 64, -2.34* | 2, -0.10 | 1, -0.02 | 0, 0.00 |
| 187.9 | A | 26, 3.22* | 65, -2.44 | 2, -0.06 | 0, 0.00 | 1, 0.00 |
| 189.0 | A | 48, 5.07* | 44, -1.94 | 0, -0.01 | 1, -0.02 | 0, 0.00 |
| 189.7 | A | 55, 9.99* | 40, -1.21* | 0, -0.02 | 1, -0.02 | 1, -0.01 |
| 190.5 | A | 43, 2.01* | 45, -1.59* | 2, -0.15 | 1, -0.01 | 0, 0.00 |
| 190.8 | A | 23, 3.37* | 61, -2.81* | 6, -0.19 | 0, -0.01 | 1, -0.01 |
| 191.7 | A | 33, 5.09* | 54, -1.98 | 1, -0.03 | 1, -0.02 | 0, 0.00 |
| 193.4 | A | 44, 4.49* | 42, -1.72 | 4, -0.21 | 0, -0.01 | 2, -0.02 |
| 194.8 | A | 50, 9.93* | 37, -1.37 | 0, -0.03 | 1, -0.01 | 0, 0.00 |
| 195.4 | A | 46, 5.92* | 41, -1.61 | 6, -0.25 | 1, -0.01 | 1, -0.01 |
| 196.2 | A | 45, 6.09* | 41, -1.63 | 5, -0.21 | 0, -0.01 | 0, 0.00 |
| 198.0 | A | 48, 7.36* | 42, -1.85 | 5, -0.20 | 0, -0.01 | 0, 0.00 |
| 199.0 | A | 58, 7.17* | 31, -1.19 | 1, -0.05 | 0, 0.00 | 0, 0.00 |
| 200.9 | A | 51, 7.59* | 38, -1.55 | 6, -0.29 | 0, -0.01 | 0, 0.00 |
| 203.2 | A | 44, 8.04* | 46, -1.91 | 3, -0.15 | 0, -0.01 | 0, 0.00 |
| 204.2 | A | 50, 12.25* | 37, -1.58 | 3, -0.14 | 0, -0.01 | 0, 0.00 |
| 204.6 | A | 59, 9.29* | 34, -1.39 | 2, -0.08 | 1, -0.01 | 1, -0.01 |
| 206.9 | A | 66, 15.76* | 25, -0.97 | 3, -0.20 | 0, -0.01 | 0, 0.00 |
| 207.6 | A | 53, 1.70* | 36, -2.20* | 3, -0.14 | 0, -0.01 | 1, -0.01 |
| 207.7 | A | 55, 13.59* | 36, -0.99* | 2, -0.05 | 0, -0.01 | 0, 0.00 |
| 209.4 | A | 53, 8.92* | 37, -1.38 | 3, -0.13 | 0, -0.01 | 1, -0.01 |
| 211.6 | A | 45, 3.48* | 38, -1.60 | 5, -0.23 | 0, -0.01 | 1, -0.01 |
| 213.4 | A | 57, 12.01* | 30, -1.71* | 1, -0.07 | 0, -0.01 | 0, 0.00 |
| 214.0 | A | 45, 2.99* | 39, -1.61* | 6, -0.26 | 1, -0.02 | 0, 0.00 |
| 215.1 | A | 38, 2.65* | 48, -2.25 | 2, -0.09 | 1, -0.03 | 2, -0.02 |
| 216.4 | A | 55, 4.02* | 39, -2.03 | 1, -0.03 | 0, -0.01 | 0, 0.00 |
| 216.9 | A | 45, 6.97* | 38, -1.56 | 2, -0.08 | 1, -0.03 | 2, -0.02 |
| 218.6 | A | 42, 11.17* | 46, -2.03* | 1, -0.03 | 0, -0.01 | 1, -0.01 |
| 220.3 | A | 23, 1.31* | 66, -2.98* | 2, -0.12 | 0, -0.01 | 0, 0.00 |
| 220.7 | A | 60, 12.67* | 28, -1.40 | 1, -0.05 | 1, -0.02 | 0, 0.00 |
| 222.2 | A | 52, 7.70* | 35, -1.16 | 0, -0.01 | 0, -0.01 | 0, 0.00 |
| 222.8 | A | 37, 8.17* | 51, -2.32 | 2, -0.08 | 1, -0.01 | 0, 0.00 |
| 224.6 | A | 50, 11.88* | 41, -1.69 | 1, -0.05 | 0, -0.01 | 0, 0.00 |
| 226.0 | A | 60, 11.87* | 32, -1.42 | 2, -0.10 | 1, -0.03 | 0, 0.00 |
| 227.0 | A | 64, 11.94* | 25, -1.07 | 1, -0.06 | 0, -0.01 | 0, 0.00 |
| 228.5 | A | 61, 11.43* | 31, -1.39 | 0, -0.01 | 1, -0.02 | 0, 0.00 |
| 229.5 | A | 44, 4.78* | 38, -1.77 | 5, -0.24 | 0, -0.01 | 0, 0.00 |
| 232.5 | A | 45, 11.60* | 42, -2.52 | 2, -0.09 | 1, -0.03 | 0, 0.00 |
| 234.3 | A | 61, 10.10* | 30, -1.77* | 1, -0.04 | 1, -0.01 | 0, 0.00 |
| 235.9 | A | 19, -0.66* | 69, -2.58* | 1, -0.05 | 2, -0.05 | 0, 0.00 |
| 238.1 | A | 59, 11.45* | 32, -1.47 | 4, -0.21 | 0, -0.01 | 0, 0.00 |
| 240.1 | A | 63, 12.29* | 17, -0.81 | 1, -0.03 | 1, -0.01 | 0, 0.00 |
| 242.0 | A | 64, 12.89* | 29, -1.72 | 1, -0.07 | 1, -0.03 | 0, 0.00 |
| 243.7 | A | 53, 15.79* | 33, -1.81 | 0, -0.02 | 0, -0.01 | 0, 0.00 |
| 246.7 | A | 30, 4.31* | 63, -2.92* | 2, -0.09 | 2, -0.05 | 0, -0.01 |
| 247.4 | A | 65, 16.63* | 32, -2.13* | 0, -0.02 | 1, -0.01 | 0, 0.00 |
| 250.2 | A | 54, 0.19* | 39, -2.02 | 0, -0.02 | 2, -0.06 | 1, -0.01 |
| 251.5 | A | 66, 16.16* | 33, -1.18 | 0, 0.00 | 0, -0.01 | 0, 0.00 |
| 254.9 | A | 40, 3.90* | 45, -2.24 | 0, -0.01 | 5, -0.16 | 2, -0.03 |
| 256.8 | A | 4, -0.29* | 62, -3.30 | 0, -0.02 | 12, -0.31 | 3, -0.03 |
| 257.9 | A | 56, 12.71* | 30, -1.44 | 1, -0.03 | 5, -0.10 | 0, 0.00 |
| 262.9 | A | 55, 14.00* | 27, -1.20 | 0, -0.02 | 5, -0.14 | 0, 0.00 |
| 268.6 | A | 76, 20.83* | 17, -1.01 | 0, -0.02 | 4, -0.13 | 0, 0.00 |
| 270.9 | A | 58, 14.48* | 11, -0.69 | 1, -0.03 | 2, -0.07 | 0, 0.00 |
| 274.8 | A | 27, 0.49* | 49, -2.87 | 1, -0.03 | 22, -0.68 | 0, 0.00 |
| 278.4 | A | 59, 17.98* | 26, -1.51 | 0, -0.01 | 12, -0.38 | 0, 0.00 |
| 280.0 | A | 66, 18.92* | 23, -1.63* | 0, -0.02 | 10, -0.49* | 0, 0.00 |
| 280.3 | A | 46, 0.31* | 34, -2.68* | 0, -0.02 | 18, -0.43* | 0, 0.00 |
| 281.9 | A | 18, 0.18* | 55, -1.85* | 1, -0.07 | 25, -0.65 | 0, 0.00 |
| 288.2 | A | 77, 17.97 | 14, -0.77 | 0, -0.01 | 4, -0.13 | 0, 0.00 |
| 289.4 | A | 83, 18.76 | 13, -0.73 | 0, -0.01 | 2, -0.06 | 0, 0.00 |
| 300.1 | A | 89, 20.49 | 7, -0.27 | 0, -0.01 | 0, -0.01 | 0, 0.00 |
| 301.9 | A | 3, 0.01 | 42, -2.79 | 0, 0.00 | 0, 0.00 | 0, 0.00 |
| 303.0 | A | 85, 19.86 | 9, -0.51 | 0, -0.01 | 0, -0.01 | 0, 0.00 |
| 314.4 | A | 86, 20.55 | 11, -0.68 | 0, -0.01 | 1, -0.04 | 0, 0.00 |
| 322.9 | A | 85, 20.77 | 11, -0.69 | 1, -0.04 | 1, -0.05 | 0, 0.00 |
| 328.6 | A | 89, 21.99 | 9, -0.57 | 0, -0.02 | 0, -0.01 | 0, 0.00 |
| 330.9 | A | 89, 22.00 | 10, -0.63 | 0, 0.00 | 1, -0.02 | 0, 0.00 |
| 335.3 | A | 89, 22.41 | 9, -0.59 | 0, -0.02 | 0, -0.01 | 0, 0.00 |
| 342.5 | A | 93, 23.71 | 6, -0.42 | 0, 0.00 | 0, -0.01 | 0, 0.00 |
| 345.8 | A | 93, 23.90 | 6, -0.45 | 0, -0.01 | 0, -0.01 | 0, 0.00 |
| 350.8 | A | 90, 23.52 | 9, -0.66 | 0, -0.01 | 0, -0.01 | 0, 0.00 |
| 354.4 | A | 94, 24.86 | 5, -0.34 | 0, 0.00 | 0, -0.01 | 0, 0.00 |
| 362.7 | A | 94, 25.51 | 5, -0.37 | 0, 0.00 | 0, 0.00 | 0, 0.00 |
| 366.6 | A | 97, 26.36 | 2, -0.17 | 0, 0.00 | 0, -0.01 | 0, 0.00 |
| 381.3 | A | 95, 26.94 | 4, -0.34 | 0, 0.00 | 0, 0.00 | 0, 0.00 |

For a small change of mass, or a mode that the element dominates, and unless the mode mixes with a near one of its own symmetry, a shift is close to ω[√(1 − s(1 − m/m′)) − 1], where m and m′ are the two masses and s is the element's share of the kinetic energy. That is exact for a diatomic molecule, and for any mode to first order in the change of mass. For the mode at 381 cm⁻¹ (A) with ⁶Li that is 381.3 × [√(1 − 0.949 × -0.1538) − 1] = 26.88 cm⁻¹, against 26.94 from the whole matrix. The shifts are harmonic, and leave out the change of volume and the disorder of a mixture of isotopes.

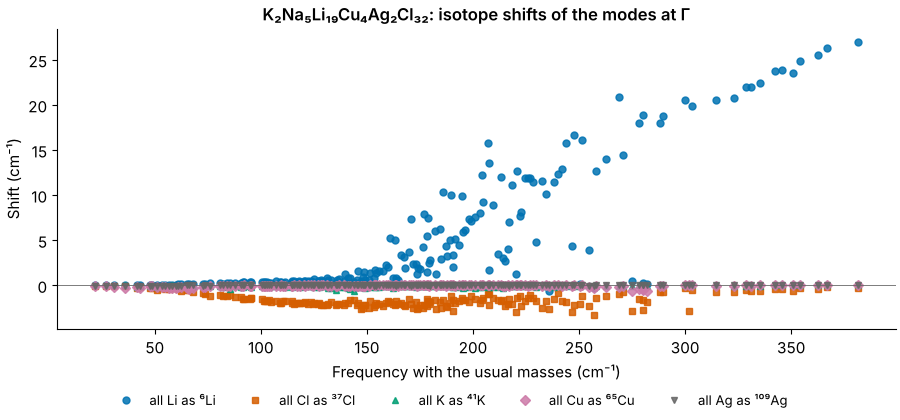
How far each real mode at Γ of ordering F2-1 (P1) moves when all atoms of one element are given another isotope's mass.
